# Raman spectra of a single crystal: ZnSb12O19, polymorph S1

The nominal charges in ZnSb12O19 are Zn +2, Sb +3 and O -2.

The modes are from r²SCAN+rVV10, and the response to a field from r²SCAN, in our DFT code.

A single crystal shows a mode's Raman tensor entry by entry. With the laser polarised along i and the analyser along j, a line's area goes as the square of the entry ij, summed over a degenerate mode's partners, times (ν₀ − ν)⁴ (n + 1)/ν, as in a powder. The tensors are those calculated for the Raman spectrum, in the Cartesian axes of the relaxed cell, and are printed in its log.

The largest area is that of the mode at 375 cm⁻¹ (A) in the geometry yy, where the squared entry is 14.9141 Å⁴/amu. With that as 100, at 532 nm and 300 K, the areas are:

| cm⁻¹ | Symmetry | xx | yy | zz | yz | xz | xy |
| --- | --- | --- | --- | --- | --- | --- | --- |
| 36.2 | A | 38.0 | 0.0 | 0.0 | 3.2 | 0.2 | 0.0 |
| 38.5 | A | 25.8 | 15.6 | 0.1 | 0.7 | 0.6 | 2.0 |
| 40.7 | A | 1.6 | 6.9 | 6.9 | 0.5 | 19.2 | 2.2 |
| 42.7 | A | 38.0 | 1.1 | 13.1 | 0.0 | 1.2 | 13.1 |
| 44.9 | A | 2.0 | 0.1 | 0.2 | 0.9 | 1.7 | 0.8 |
| 47.2 | A | 1.5 | 0.3 | 0.9 | 1.0 | 8.3 | 9.2 |
| 48.9 | A | 5.3 | 2.2 | 0.0 | 8.7 | 13.4 | 1.4 |
| 50.6 | A | 13.4 | 1.5 | 6.7 | 3.4 | 0.0 | 1.1 |
| 52.8 | A | 13.5 | 1.6 | 33.0 | 3.2 | 0.2 | 0.2 |
| 55.4 | A | 42.8 | 0.5 | 1.7 | 3.5 | 0.5 | 6.2 |
| 57.1 | A | 1.9 | 13.8 | 5.4 | 0.0 | 0.7 | 7.2 |
| 59.3 | A | 5.1 | 0.4 | 3.3 | 0.0 | 0.3 | 4.0 |
| 61.8 | A | 3.0 | 13.9 | 0.7 | 0.8 | 0.3 | 0.3 |
| 62.3 | A | 0.2 | 2.4 | 16.9 | 5.7 | 3.8 | 0.6 |
| 64.0 | A | 3.3 | 1.0 | 2.0 | 4.8 | 2.3 | 0.0 |
| 68.0 | A | 0.0 | 0.0 | 1.7 | 0.1 | 27.1 | 0.1 |
| 69.9 | A | 0.8 | 6.5 | 1.4 | 2.5 | 21.4 | 0.1 |
| 71.3 | A | 6.5 | 0.5 | 1.3 | 1.3 | 0.8 | 1.0 |
| 72.2 | A | 2.9 | 8.3 | 0.4 | 1.4 | 1.7 | 0.3 |
| 76.7 | A | 2.0 | 5.7 | 0.5 | 0.6 | 1.6 | 2.8 |
| 77.3 | A | 2.0 | 3.5 | 3.1 | 0.6 | 0.0 | 3.7 |
| 81.0 | A | 0.7 | 0.2 | 1.5 | 1.2 | 2.8 | 0.1 |
| 81.9 | A | 0.6 | 0.2 | 4.6 | 4.6 | 0.4 | 0.2 |
| 84.4 | A | 11.7 | 1.5 | 9.9 | 2.1 | 1.6 | 1.2 |
| 85.4 | A | 0.5 | 0.8 | 7.6 | 0.5 | 1.1 | 0.0 |
| 88.4 | A | 6.1 | 9.2 | 0.5 | 0.0 | 1.0 | 0.8 |
| 90.7 | A | 6.6 | 0.1 | 0.7 | 0.2 | 3.8 | 2.1 |
| 91.1 | A | 18.7 | 3.7 | 0.6 | 0.1 | 0.6 | 0.3 |
| 93.0 | A | 4.0 | 8.5 | 0.0 | 0.0 | 9.7 | 0.1 |
| 96.7 | A | 1.8 | 0.1 | 4.6 | 0.0 | 0.4 | 0.8 |
| 97.5 | A | 9.8 | 43.0 | 2.1 | 0.0 | 15.3 | 0.4 |
| 100.2 | A | 14.5 | 12.3 | 23.4 | 9.0 | 5.6 | 0.6 |
| 101.4 | A | 6.1 | 0.0 | 14.9 | 0.0 | 0.2 | 1.2 |
| 103.7 | A | 34.9 | 3.7 | 25.8 | 10.0 | 2.2 | 0.7 |
| 105.6 | A | 0.8 | 4.1 | 16.6 | 6.5 | 1.3 | 7.2 |
| 107.1 | A | 5.4 | 2.6 | 8.6 | 0.9 | 1.2 | 0.6 |
| 109.9 | A | 0.2 | 1.8 | 6.4 | 0.9 | 0.0 | 6.0 |
| 111.0 | A | 1.3 | 4.9 | 2.3 | 0.4 | 0.5 | 1.4 |
| 112.7 | A | 28.0 | 1.1 | 16.0 | 0.0 | 2.6 | 5.3 |
| 114.5 | A | 5.1 | 10.0 | 1.8 | 1.2 | 4.8 | 4.7 |
| 118.6 | A | 5.9 | 14.1 | 6.5 | 7.9 | 2.9 | 2.1 |
| 119.6 | A | 4.3 | 1.7 | 0.4 | 1.3 | 9.8 | 0.6 |
| 123.7 | A | 33.2 | 4.6 | 11.8 | 0.1 | 0.4 | 0.1 |
| 126.1 | A | 0.9 | 0.2 | 2.2 | 0.3 | 0.0 | 0.0 |
| 129.5 | A | 3.0 | 4.1 | 10.6 | 0.1 | 0.5 | 1.4 |
| 130.0 | A | 8.4 | 5.1 | 0.2 | 0.9 | 4.2 | 3.9 |
| 131.1 | A | 9.5 | 0.5 | 1.5 | 0.0 | 0.0 | 0.8 |
| 134.2 | A | 2.8 | 12.2 | 2.4 | 2.3 | 0.0 | 0.2 |
| 138.0 | A | 2.3 | 64.8 | 15.1 | 5.7 | 7.1 | 0.0 |
| 139.2 | A | 1.7 | 0.3 | 8.7 | 2.2 | 1.6 | 1.2 |
| 140.5 | A | 14.9 | 37.1 | 15.5 | 2.8 | 0.4 | 0.4 |
| 141.8 | A | 12.1 | 4.4 | 4.2 | 3.5 | 2.6 | 0.1 |
| 145.3 | A | 5.3 | 2.1 | 1.8 | 0.6 | 5.2 | 6.3 |
| 146.0 | A | 0.8 | 0.1 | 0.1 | 5.6 | 9.5 | 5.7 |
| 149.4 | A | 5.2 | 6.7 | 1.1 | 1.6 | 2.6 | 3.4 |
| 151.4 | A | 45.0 | 51.4 | 8.0 | 2.0 | 0.0 | 0.0 |
| 153.1 | A | 0.8 | 0.4 | 2.8 | 3.6 | 1.2 | 2.7 |
| 154.0 | A | 21.1 | 50.3 | 0.1 | 0.3 | 1.0 | 0.7 |
| 156.6 | A | 3.0 | 0.0 | 1.2 | 1.0 | 20.1 | 0.0 |
| 157.9 | A | 15.9 | 3.8 | 4.1 | 0.0 | 0.3 | 0.0 |
| 160.3 | A | 6.2 | 3.3 | 3.1 | 0.1 | 0.7 | 1.4 |
| 164.6 | A | 0.2 | 0.2 | 25.9 | 0.2 | 0.9 | 0.6 |
| 165.7 | A | 0.0 | 42.6 | 0.0 | 0.2 | 1.3 | 0.5 |
| 167.4 | A | 0.1 | 11.4 | 0.9 | 1.0 | 7.9 | 2.9 |
| 168.8 | A | 0.6 | 3.8 | 0.1 | 0.4 | 8.1 | 0.5 |
| 170.4 | A | 61.4 | 24.7 | 19.1 | 2.0 | 2.0 | 1.6 |
| 170.9 | A | 0.2 | 19.6 | 3.9 | 0.0 | 0.9 | 0.0 |
| 173.4 | A | 8.5 | 1.4 | 0.6 | 0.8 | 1.6 | 0.4 |
| 176.6 | A | 43.7 | 3.2 | 18.9 | 2.6 | 0.6 | 0.7 |
| 179.7 | A | 2.7 | 1.3 | 0.8 | 0.1 | 3.0 | 0.1 |
| 181.4 | A | 1.0 | 1.5 | 2.3 | 0.2 | 6.4 | 0.1 |
| 183.7 | A | 7.1 | 0.5 | 1.0 | 5.8 | 1.0 | 0.0 |
| 186.6 | A | 13.9 | 4.2 | 0.2 | 2.0 | 0.3 | 4.1 |
| 187.9 | A | 3.8 | 1.5 | 10.7 | 0.0 | 0.9 | 0.2 |
| 188.8 | A | 1.3 | 16.0 | 6.7 | 1.0 | 4.3 | 0.6 |
| 193.4 | A | 10.9 | 0.0 | 6.0 | 0.1 | 2.2 | 2.7 |
| 195.2 | A | 14.6 | 3.7 | 27.8 | 1.9 | 0.1 | 1.4 |
| 196.7 | A | 1.1 | 19.0 | 24.5 | 1.1 | 0.2 | 0.4 |
| 199.8 | A | 7.2 | 33.8 | 2.3 | 0.1 | 8.0 | 0.1 |
| 199.9 | A | 0.8 | 5.9 | 0.0 | 2.7 | 0.0 | 0.1 |
| 207.6 | A | 8.5 | 6.2 | 11.8 | 0.3 | 1.3 | 0.6 |
| 208.4 | A | 8.5 | 0.1 | 0.4 | 2.7 | 0.1 | 0.1 |
| 211.0 | A | 0.1 | 2.5 | 0.1 | 0.0 | 1.9 | 1.3 |
| 214.3 | A | 10.9 | 1.0 | 10.3 | 0.9 | 0.0 | 0.0 |
| 216.5 | A | 21.9 | 15.3 | 28.5 | 0.0 | 0.2 | 2.2 |
| 219.0 | A | 4.9 | 33.3 | 5.5 | 1.6 | 3.7 | 0.4 |
| 221.8 | A | 10.2 | 2.5 | 0.3 | 0.2 | 6.2 | 0.0 |
| 225.7 | A | 3.0 | 0.2 | 24.6 | 1.3 | 1.3 | 7.7 |
| 228.0 | A | 0.4 | 0.3 | 0.2 | 0.5 | 0.7 | 3.7 |
| 231.3 | A | 5.9 | 0.0 | 0.0 | 0.7 | 0.2 | 0.1 |
| 233.0 | A | 21.8 | 17.0 | 1.9 | 4.0 | 4.7 | 1.3 |
| 237.8 | A | 8.3 | 23.5 | 6.8 | 1.5 | 0.4 | 0.1 |
| 241.9 | A | 51.1 | 30.4 | 82.1 | 4.2 | 1.2 | 0.0 |
| 244.8 | A | 5.5 | 4.5 | 10.5 | 0.3 | 0.0 | 1.8 |
| 248.3 | A | 1.5 | 2.0 | 3.8 | 0.8 | 9.4 | 2.7 |
| 252.1 | A | 12.4 | 5.3 | 2.3 | 0.0 | 3.4 | 1.0 |
| 254.9 | A | 6.9 | 30.8 | 18.0 | 0.3 | 3.8 | 0.0 |
| 257.5 | A | 0.1 | 44.2 | 12.3 | 0.0 | 5.7 | 1.1 |
| 264.9 | A | 0.1 | 4.7 | 1.6 | 0.2 | 1.1 | 0.2 |
| 266.9 | A | 7.1 | 10.8 | 15.2 | 2.8 | 0.1 | 0.2 |
| 268.3 | A | 6.8 | 6.2 | 6.1 | 0.0 | 0.3 | 0.3 |
| 273.1 | A | 18.8 | 4.1 | 27.3 | 2.2 | 0.1 | 0.6 |
| 277.6 | A | 16.9 | 40.2 | 3.6 | 1.1 | 0.3 | 0.1 |
| 279.2 | A | 2.0 | 1.3 | 1.0 | 0.2 | 5.2 | 0.0 |
| 281.8 | A | 17.9 | 12.3 | 1.3 | 0.2 | 0.0 | 0.0 |
| 283.2 | A | 0.1 | 3.8 | 0.1 | 0.4 | 0.3 | 0.2 |
| 288.4 | A | 2.3 | 0.7 | 0.1 | 0.5 | 0.1 | 0.0 |
| 299.2 | A | 7.1 | 1.1 | 9.1 | 0.1 | 1.0 | 0.1 |
| 303.2 | A | 3.3 | 0.3 | 5.1 | 0.0 | 0.1 | 0.5 |
| 307.6 | A | 5.2 | 13.9 | 10.0 | 0.6 | 0.7 | 4.5 |
| 310.6 | A | 7.6 | 0.2 | 0.2 | 1.5 | 1.6 | 0.3 |
| 315.1 | A | 0.0 | 0.9 | 0.4 | 0.2 | 1.0 | 0.3 |
| 323.5 | A | 15.3 | 1.5 | 0.0 | 1.1 | 0.3 | 0.1 |
| 325.5 | A | 1.5 | 3.8 | 5.5 | 0.0 | 2.5 | 1.6 |
| 333.8 | A | 0.9 | 24.5 | 9.9 | 0.4 | 2.2 | 0.0 |
| 342.2 | A | 0.0 | 9.2 | 5.0 | 0.4 | 0.9 | 1.0 |
| 352.1 | A | 0.3 | 0.0 | 1.1 | 0.7 | 3.1 | 0.7 |
| 358.9 | A | 35.5 | 44.2 | 20.6 | 0.4 | 4.4 | 1.1 |
| 365.1 | A | 1.2 | 3.8 | 0.3 | 0.1 | 1.1 | 1.7 |
| 369.3 | A | 6.9 | 20.9 | 1.6 | 1.0 | 3.8 | 1.4 |
| 374.5 | A | 98.2 | 100.0 | 93.9 | 1.0 | 3.0 | 0.8 |
| 378.2 | A | 0.1 | 2.3 | 0.4 | 0.6 | 1.2 | 0.6 |
| 390.5 | A | 27.7 | 29.5 | 41.9 | 0.8 | 5.1 | 0.5 |
| 395.8 | A | 0.4 | 2.3 | 7.6 | 0.1 | 0.1 | 0.1 |
| 396.5 | A | 43.3 | 45.4 | 46.6 | 1.0 | 3.0 | 0.4 |
| 403.1 | A | 0.0 | 7.6 | 2.4 | 1.3 | 0.6 | 0.0 |
| 407.8 | A | 19.0 | 61.9 | 34.0 | 0.1 | 0.0 | 0.0 |
| 410.3 | A | 4.9 | 17.3 | 3.9 | 0.1 | 0.0 | 0.2 |
| 415.9 | A | 55.5 | 66.4 | 31.4 | 0.1 | 0.0 | 4.3 |
| 421.7 | A | 4.6 | 7.4 | 4.7 | 3.1 | 2.6 | 0.1 |
| 426.9 | A | 6.4 | 0.9 | 21.9 | 0.0 | 1.2 | 0.1 |
| 432.2 | A | 0.1 | 0.7 | 6.2 | 2.3 | 0.3 | 0.2 |
| 438.2 | A | 0.1 | 9.3 | 0.2 | 0.4 | 0.2 | 0.0 |
| 440.7 | A | 9.5 | 9.3 | 3.9 | 0.2 | 1.4 | 0.0 |
| 447.1 | A | 0.0 | 22.4 | 2.6 | 0.0 | 0.3 | 0.0 |
| 452.6 | A | 2.0 | 1.5 | 17.7 | 0.1 | 1.7 | 0.7 |
| 458.4 | A | 3.8 | 2.5 | 4.3 | 1.4 | 2.8 | 0.0 |
| 463.0 | A | 1.5 | 13.2 | 1.6 | 0.8 | 3.9 | 0.3 |
| 465.9 | A | 1.9 | 2.8 | 5.4 | 0.2 | 2.6 | 0.0 |
| 469.0 | A | 0.0 | 6.6 | 0.8 | 0.4 | 1.0 | 0.0 |
| 472.9 | A | 8.6 | 3.6 | 10.5 | 0.0 | 1.8 | 0.9 |
| 477.3 | A | 1.3 | 0.0 | 0.1 | 0.1 | 0.1 | 3.0 |
| 479.8 | A | 4.6 | 12.8 | 6.9 | 0.9 | 1.0 | 0.0 |
| 486.3 | A | 2.3 | 12.6 | 7.7 | 0.0 | 0.7 | 1.3 |
| 491.8 | A | 51.6 | 3.0 | 45.8 | 0.0 | 0.2 | 2.3 |
| 498.2 | A | 2.6 | 0.8 | 0.8 | 2.0 | 0.1 | 0.1 |
| 505.7 | A | 8.7 | 8.7 | 17.4 | 0.0 | 0.2 | 0.9 |
| 510.1 | A | 4.4 | 0.6 | 4.4 | 0.0 | 0.0 | 0.3 |
| 515.8 | A | 2.9 | 5.7 | 0.3 | 0.0 | 0.1 | 0.5 |
| 522.9 | A | 0.3 | 24.4 | 21.6 | 0.0 | 0.3 | 0.2 |
| 525.9 | A | 6.9 | 5.4 | 5.2 | 0.2 | 0.0 | 1.4 |
| 527.1 | A | 40.3 | 20.6 | 25.1 | 0.0 | 3.6 | 0.4 |
| 538.1 | A | 2.3 | 2.8 | 4.6 | 0.3 | 0.1 | 0.3 |
| 556.5 | A | 10.3 | 8.4 | 0.8 | 0.1 | 0.0 | 0.1 |
| 560.3 | A | 7.6 | 1.6 | 0.0 | 0.0 | 0.7 | 0.3 |
| 567.0 | A | 19.4 | 6.3 | 6.5 | 0.5 | 0.5 | 0.0 |
| 570.5 | A | 13.6 | 0.0 | 9.2 | 0.0 | 0.1 | 1.7 |
| 572.6 | A | 0.5 | 2.3 | 0.0 | 0.2 | 0.0 | 0.3 |
| 580.9 | A | 0.0 | 9.1 | 0.0 | 1.0 | 0.3 | 0.0 |
| 586.8 | A | 1.7 | 0.3 | 0.3 | 0.0 | 3.6 | 2.1 |
| 592.6 | A | 6.8 | 5.3 | 4.7 | 1.6 | 0.1 | 0.5 |
| 602.3 | A | 0.0 | 0.1 | 1.1 | 0.2 | 1.5 | 0.7 |
| 609.7 | A | 1.3 | 1.9 | 0.0 | 0.9 | 6.1 | 1.9 |
| 616.3 | A | 0.0 | 1.1 | 1.0 | 1.0 | 0.2 | 0.5 |
| 626.4 | A | 0.6 | 2.3 | 1.2 | 0.7 | 0.0 | 0.1 |
| 633.9 | A | 4.0 | 6.4 | 0.4 | 0.6 | 0.4 | 0.2 |
| 642.3 | A | 28.4 | 8.3 | 7.8 | 0.2 | 0.3 | 1.8 |
| 645.2 | A | 0.5 | 14.7 | 8.1 | 0.0 | 1.8 | 1.0 |
| 647.5 | A | 2.3 | 0.0 | 0.0 | 2.1 | 1.6 | 0.4 |
| 654.7 | A | 3.6 | 0.0 | 3.4 | 0.0 | 0.0 | 0.5 |
| 659.0 | A | 1.2 | 0.0 | 0.0 | 0.7 | 1.6 | 0.0 |
| 668.5 | A | 15.2 | 0.7 | 9.6 | 0.2 | 0.3 | 0.0 |
| 674.5 | A | 9.1 | 1.0 | 2.0 | 0.1 | 0.0 | 0.3 |
| 679.5 | A | 2.9 | 1.4 | 0.3 | 0.3 | 0.4 | 0.7 |
| 680.8 | A | 4.0 | 12.5 | 0.5 | 0.9 | 0.2 | 0.0 |
| 687.9 | A | 0.1 | 0.6 | 17.3 | 1.0 | 0.9 | 1.0 |
| 697.7 | A | 1.8 | 2.3 | 1.7 | 0.8 | 0.8 | 0.0 |
| 707.5 | A | 3.8 | 0.0 | 14.8 | 1.1 | 0.0 | 0.0 |
| 709.1 | A | 0.6 | 1.1 | 1.9 | 0.1 | 0.4 | 0.0 |
| 714.1 | A | 2.2 | 0.0 | 1.0 | 0.0 | 0.4 | 0.1 |
| 717.4 | A | 2.8 | 26.9 | 16.2 | 0.2 | 0.0 | 0.1 |
| 725.9 | A | 0.2 | 0.0 | 0.2 | 0.9 | 0.2 | 0.1 |
| 732.0 | A | 0.0 | 0.3 | 4.0 | 0.6 | 0.0 | 0.2 |
| 740.6 | A | 31.4 | 15.6 | 44.3 | 0.1 | 1.7 | 0.0 |
| 745.6 | A | 1.7 | 8.6 | 0.7 | 0.0 | 0.0 | 0.0 |
| 750.3 | A | 0.7 | 19.1 | 4.9 | 0.0 | 0.0 | 0.1 |
| 757.4 | A | 14.5 | 0.3 | 0.6 | 0.1 | 0.0 | 0.0 |
| 765.0 | A | 14.4 | 1.5 | 3.4 | 0.1 | 0.0 | 0.4 |
| 783.8 | A | 0.1 | 11.6 | 0.3 | 0.1 | 0.0 | 0.4 |

The polar modes' values are for transverse waves, and a geometry that makes a longitudinal or an oblique wave would shift them.

The Raman tensors are static ones, which hold for a laser well below the crystal's electronic transitions. On its k-mesh, r²SCAN+rVV10 gives 2.93 eV for both the gap and the smallest direct gap. The r²SCAN run for the field gives a gap of 2.95 eV on its own mesh. The laser's 2.33 eV is 0.60 eV below the smallest calculated gap, where the approach to resonance can already strengthen some lines more than others.

These gaps are only a guide to where absorption starts, since semilocal functionals tend to make gaps too small, a k-mesh can miss the band edges, and excitons are left out. The modes' frequencies and symmetries don't depend on the laser, but the strengths are those of scattering far from resonance, and a spectrum measured with this laser may have different ones.

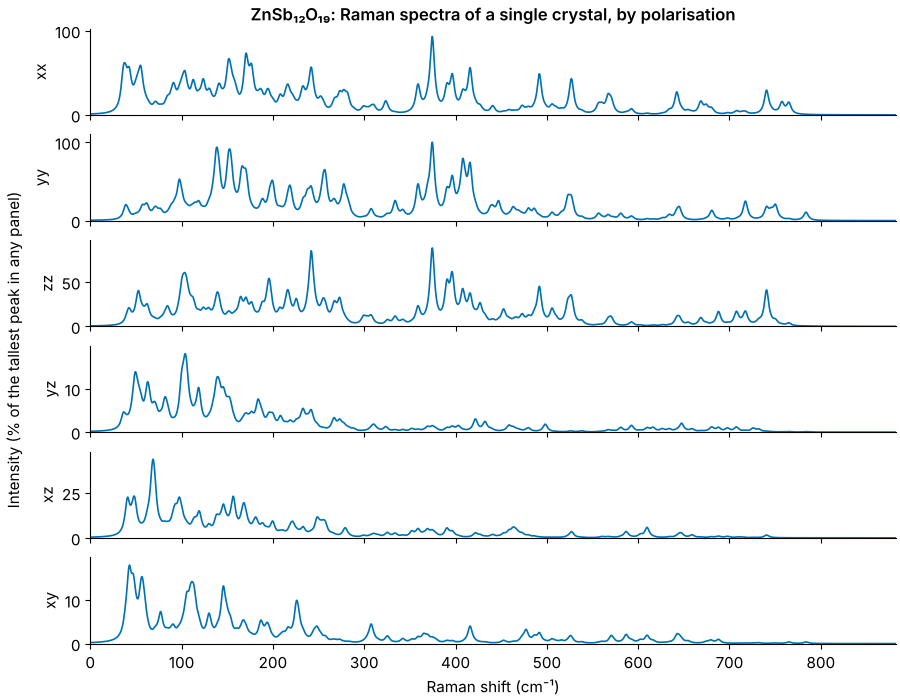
The Raman spectra of a single crystal of polymorph S1 of ZnSb12O19 at 532 nm and 300 K, with resonance left out. Each panel's two letters are the Cartesian axes along which the incoming and the scattered light are polarised, and each has its own scale. Lines are drawn 6 cm⁻¹ wide.
